# The electronic structure of Na4SrTe2F2, state by state (part 2 of 2)

The nominal charges in Na4SrTe2F2 are Na +1, Sr +2, Te -2 and F -1. A search with a learned interatomic potential found its low states, of which a few were chosen to stand for the rest. The states were relaxed in DFT (VASP 6.6.1, r²SCAN+rVV10, PAW, a cutoff of 600 eV, no spin-orbit coupling and no U), keeping their symmetry. They were picked by the potential's energies, as the lowest states of the close polymorphs and of some unlike ones, with samples of the orderings, so some low states are left out. The relaxations used a coarser k-mesh than the final energies and bands. A structure is given by its space group, its conventional cell in Å and degrees, and one atom of each site, with its Wyckoff position and fractional coordinates. Wave vectors and meshes refer to the primitive cell that was calculated, which isn't always the one printed. An atom's neighbours are those within 1.2 times the distance of its nearest, with each distance scaled by the two atoms' covalent radii, and any within the sum of those radii.

F2-37, an ordering of polymorph F2, has 54 atoms in the cell that was calculated.
Its relaxation, from the learned potential's structure, with the volume in Å³/atom, the pressure in GPa, the largest force in eV/Å and the energy in meV/atom above the last step's:
23.179 -0.67 2.014 +72.54
22.719 -0.10 2.027 +64.49
22.555 -0.04 1.861 +42.52
22.334 +0.20 1.509 +24.74
22.313 +0.10 1.183 +14.88
22.277 +0.09 0.876 +5.79
22.186 +0.18 0.364 +1.61
22.233 +0.04 0.348 +1.10
22.268 +0.02 0.345 +0.66
22.277 0.00 0.157 +0.61
22.268 0.00 0.112 +0.23
22.209 +0.09 0.103 +0.18
22.256 +0.02 0.062 +0.07
22.259 +0.01 0.087 +0.16
22.250 +0.04 0.055 +0.04
22.241 +0.04 0.082 +0.06
22.252 +0.03 0.028 0.00
Relaxed:
Pm; a 13.872, b 4.629, c 19.328, α 90.0, β 104.5, γ 90.0
Na 1b 0.771 0.500 0.357
Na 1a 0.330 0.000 0.043
Na 1a 0.817 0.000 0.496
Na 1b 0.167 0.500 0.042
Na 1a 0.572 0.000 0.752
Na 1b 0.403 0.500 0.743
Na 1b 0.857 0.500 0.623
Na 1b 0.606 0.500 0.879
Na 1b 0.654 0.500 0.501
Na 1b 0.090 0.500 0.356
Na 1a 0.641 0.000 0.027
Na 1a 0.142 0.000 0.495
Na 1b 0.497 0.500 0.041
Na 1a 0.898 0.000 0.749
Na 1b 0.736 0.500 0.754
Na 1b 0.187 0.500 0.620
Na 1b 0.949 0.500 0.874
Na 1b 0.979 0.500 0.495
Na 1a 0.015 0.000 0.003
Na 1a 0.483 0.000 0.505
Na 1a 0.231 0.000 0.739
Na 1b 0.061 0.500 0.742
Na 1b 0.528 0.500 0.625
Na 1b 0.309 0.500 0.500
Sr 1a 0.205 0.000 0.199
Sr 1a 0.550 0.000 0.202
Sr 1a 0.878 0.000 0.205
Sr 1b 0.432 0.500 0.360
Sr 1b 0.828 0.500 0.026
Sr 1b 0.280 0.500 0.881
Te 1b 0.372 0.500 0.185
Te 1a 0.607 0.000 0.381
Te 1a 0.691 0.000 0.626
Te 1a 0.442 0.000 0.870
Te 1b 0.706 0.500 0.182
Te 1a 0.939 0.000 0.378
Te 1a 0.024 0.000 0.623
Te 1a 0.782 0.000 0.881
Te 1b 0.034 0.500 0.177
Te 1a 0.272 0.000 0.379
Te 1a 0.359 0.000 0.623
Te 1a 0.109 0.000 0.868
F 1b 0.645 0.500 0.998
F 1a 0.176 0.000 0.069
F 1b 0.816 0.500 0.501
F 1b 0.570 0.500 0.751
F 1b 0.991 0.500 0.993
F 1a 0.501 0.000 0.071
F 1b 0.147 0.500 0.500
F 1b 0.899 0.500 0.749
F 1b 0.319 0.500 0.006
F 1a 0.820 0.000 0.071
F 1b 0.480 0.500 0.496
F 1b 0.234 0.500 0.747
Na has 5 to 7 Te/F at 2.21–3.71 Å (uncounted ones from 3.28); Sr has 6 or 8 Te/F at 2.33–3.80 Å.
By those neighbours, the Na polyhedra share corners, edges and faces with one another and form a three-dimensional network; the Sr polyhedra share corners, edges and faces with one another and form chains and sheets. All the bonds between cations and anions together form a three-dimensional network.

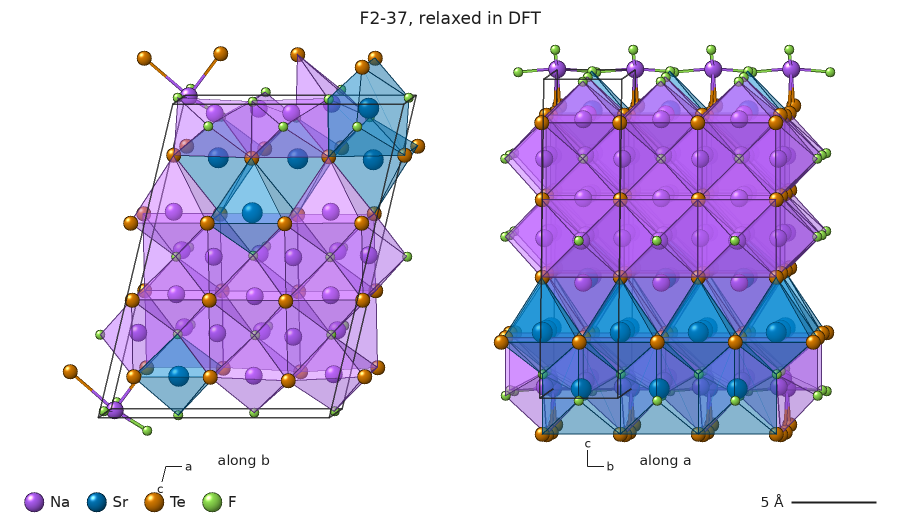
F2-37, relaxed in DFT, seen along b (left) and along a (right), with its conventional cell outlined. Polyhedra are drawn round Na and Sr where four to nine neighbours enclose it.

Volume 22.25 Å³/atom. Energy +13.3 meV/atom above DFT's lowest, where the learned potential had +8.6 above its own lowest of these.
On the final k-mesh, 5×2×2, the largest force is 0.040 eV/Å.
The gap is 2.32 eV, and direct.
The valence top lies at k = (0.000, 0.000, 0.000) in the calculated cell's axes, and is 96% Te p. Its inverse masses along x, y and z are 0.05, 3.11 and 0.00 per electron mass.
The conduction bottom lies at k = (0.000, 0.000, 0.000) in the calculated cell's axes, and is 86% Sr d and 11% Te d. Its inverse masses along x, y and z are 3.67, 3.57 and 0.00 per electron mass.
The relaxation and the bands in r²SCAN+rVV10 took 24224 s on 16 CPU cores (AMD EPYC).
In our DFT code, on that code's own k-mesh, r²SCAN without rVV10 gives a gap of 2.36 eV and the hybrid with 25.5% exact exchange 3.68 eV. That share is 1/ε∞, with ε∞ = 3.91 from r²SCAN's linear response for F1-1, since this one's own ε∞ wasn't calculated. Adding the shift gives 3.65 eV.
The density of states per eV and atom, smeared by 0.1 eV, against the energy in eV from the valence top. An orbital's share counts only what lies in the atoms' spheres. Energies with no states are left out. Columns: total, F p, Te p, Sr d.
-5.8: 0.14 0.11 0.00 0.00
-5.6: 0.68 0.50 0.00 0.01
-5.4: 1.04 0.76 0.00 0.01
-5.2: 1.48 1.10 0.00 0.01
-5.0: 1.32 0.99 0.00 0.01
-4.8: 1.59 1.21 0.00 0.01
-4.6: 0.39 0.30 0.00 0.00
-2.8: 0.01 0.00 0.00 0.00
-2.6: 0.06 0.00 0.02 0.00
-2.4: 0.31 0.01 0.09 0.00
-2.2: 0.45 0.01 0.14 0.01
-2.0: 0.57 0.02 0.18 0.01
-1.8: 0.80 0.02 0.26 0.01
-1.6: 0.56 0.01 0.19 0.01
-1.4: 0.62 0.01 0.22 0.01
-1.2: 0.84 0.02 0.31 0.02
-1.0: 0.80 0.01 0.31 0.01
-0.8: 0.61 0.01 0.24 0.01
-0.6: 0.58 0.01 0.24 0.01
-0.4: 0.38 0.00 0.16 0.00
-0.2: 0.06 0.00 0.03 0.00
0.0: 0.03 0.00 0.01 0.00
2.2: 0.01 0.00 0.00 0.00
2.4: 0.01 0.00 0.00 0.00
2.8: 0.04 0.00 0.00 0.01
3.0: 0.16 0.00 0.00 0.04
3.2: 0.09 0.00 0.00 0.02
3.4: 0.14 0.00 0.00 0.02
3.6: 0.28 0.00 0.01 0.05
3.8: 0.41 0.01 0.01 0.06
4.0: 0.36 0.01 0.01 0.05
4.2: 0.44 0.01 0.01 0.06
4.4: 0.48 0.01 0.01 0.07
4.6: 0.57 0.01 0.02 0.08
4.8: 0.60 0.01 0.02 0.10
5.0: 0.56 0.01 0.02 0.09
5.2: 0.68 0.01 0.02 0.12
5.4: 0.72 0.01 0.02 0.14
5.6: 0.63 0.01 0.02 0.12
5.8: 0.66 0.01 0.02 0.15
6.0: 0.74 0.01 0.03 0.17
6.2: 0.71 0.01 0.03 0.17
6.4: 0.57 0.01 0.02 0.12
6.6: 0.57 0.01 0.02 0.12

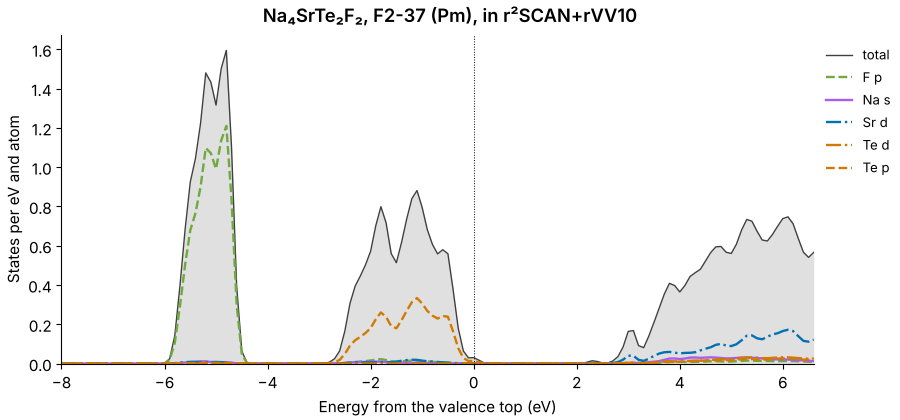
Density of states of F2-37, smeared by 0.1 eV. The gap on the k-mesh is 2.32 eV. The valence top has most weight on Te p, and the conduction bottom on Sr d. No bands along a path were calculated for this cell of 54 atoms.

F2-82, an ordering of polymorph F2, has 54 atoms in the cell that was calculated.
Its relaxation, from the learned potential's structure, with the volume in Å³/atom, the pressure in GPa, the largest force in eV/Å and the energy in meV/atom above the last step's:
23.179 -0.61 2.043 +86.85
22.752 -0.10 2.041 +78.08
22.584 -0.03 1.860 +58.09
22.419 +0.07 1.591 +40.31
22.331 +0.13 1.266 +25.44
22.324 -0.11 0.977 +15.57
22.253 +0.18 0.783 +9.31
22.302 +0.10 0.547 +4.95
22.339 +0.04 0.361 +2.12
22.334 +0.01 0.375 +1.71
22.319 +0.14 0.257 +1.05
22.362 +0.09 0.345 +2.14
22.432 -0.18 0.337 +1.44
22.359 +0.02 0.231 +1.00
22.341 +0.07 0.158 +0.42
22.351 +0.08 0.403 +0.89
22.387 +0.01 0.258 +0.52
22.407 -0.01 0.276 +0.48
22.348 +0.08 0.155 +0.21
22.404 -0.02 0.147 +0.29
22.348 +0.08 0.149 +0.21
22.798 -0.60 0.139 +1.07
22.368 +0.04 0.026 0.00
Relaxed:
Pm; a 14.027, b 4.654, c 18.919, α 90.0, β 102.0, γ 90.0
Na 1a 0.270 0.000 0.984
Na 1a 0.822 0.000 0.502
Na 1b 0.195 0.500 0.065
Na 1a 0.558 0.000 0.750
Na 1b 0.391 0.500 0.753
Na 1b 0.853 0.500 0.622
Na 1b 0.604 0.500 0.873
Na 1b 0.648 0.500 0.500
Na 1b 0.114 0.500 0.358
Na 1a 0.153 0.000 0.497
Na 1a 0.888 0.000 0.747
Na 1b 0.724 0.500 0.748
Na 1b 0.191 0.500 0.623
Na 1b 0.922 0.500 0.873
Na 1b 0.992 0.500 0.500
Na 1a 0.906 0.000 0.207
Na 1b 0.440 0.500 0.363
Na 1a 0.482 0.000 0.498
Na 1b 0.865 0.500 0.074
Na 1a 0.222 0.000 0.747
Na 1b 0.053 0.500 0.745
Na 1b 0.518 0.500 0.624
Na 1b 0.246 0.500 0.870
Na 1b 0.318 0.500 0.497
Sr 1a 0.229 0.000 0.209
Sr 1b 0.783 0.500 0.355
Sr 1a 0.558 0.000 0.204
Sr 1a 0.680 0.000 0.027
Sr 1b 0.468 0.500 0.023
Sr 1a 0.003 0.000 0.022
Te 1b 0.390 0.500 0.183
Te 1a 0.620 0.000 0.379
Te 1a 0.688 0.000 0.624
Te 1a 0.429 0.000 0.882
Te 1b 0.717 0.500 0.175
Te 1a 0.951 0.000 0.377
Te 1a 0.020 0.000 0.623
Te 1a 0.762 0.000 0.874
Te 1b 0.059 0.500 0.179
Te 1a 0.286 0.000 0.381
Te 1a 0.356 0.000 0.629
Te 1a 0.086 0.000 0.867
F 1b 0.628 0.500 0.992
F 1a 0.181 0.000 0.070
F 1b 0.817 0.500 0.493
F 1b 0.557 0.500 0.750
F 1b 0.962 0.500 0.994
F 1a 0.525 0.000 0.070
F 1b 0.154 0.500 0.500
F 1b 0.888 0.500 0.746
F 1b 0.293 0.500 0.989
F 1a 0.856 0.000 0.074
F 1b 0.485 0.500 0.500
F 1b 0.223 0.500 0.748
Na has 5 or 6 Te/F at 2.19–3.49 Å (uncounted ones from 3.27); Sr has 6 or 7 Te/F at 2.41–3.73 Å.
By those neighbours, the Na polyhedra share corners, edges and faces with one another and form a three-dimensional network; the Sr polyhedra share corners, edges and faces with one another and form sheets. All the bonds between cations and anions together form a three-dimensional network.

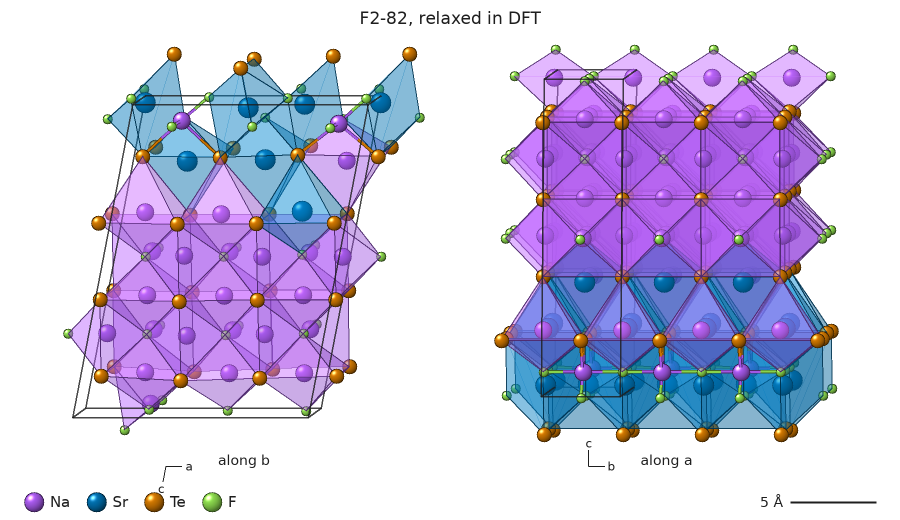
F2-82, relaxed in DFT, seen along b (left) and along a (right), with its conventional cell outlined. Polyhedra are drawn round Na and Sr where four to nine neighbours enclose it.

Volume 22.37 Å³/atom. Energy +12.9 meV/atom above DFT's lowest, where the learned potential had +10.4 above its own lowest of these.
On the final k-mesh, 5×2×2, the largest force is 0.028 eV/Å.
The gap is 2.59 eV, and direct.
The valence top lies at k = (0.000, 0.000, 0.000) in the calculated cell's axes, and is 96% Te p. Its inverse masses along x, y and z are 0.04, 3.03 and 0.00 per electron mass.
The conduction bottom lies at k = (0.000, 0.000, 0.000) in the calculated cell's axes, and is 80% Sr d, 11% Te d and 4% Na s. Its inverse masses along x, y and z are 2.51, 3.01 and 0.01 per electron mass.
The relaxation and the bands in r²SCAN+rVV10 took 4458 s on 16 CPU cores (AMD EPYC), not counting earlier runs of it.
In our DFT code, on that code's own k-mesh, r²SCAN without rVV10 gives a gap of 2.63 eV and the hybrid with 25.5% exact exchange 3.97 eV. That share is 1/ε∞, with ε∞ = 3.91 from r²SCAN's linear response for F1-1, since this one's own ε∞ wasn't calculated. Adding the shift gives 3.93 eV.
The density of states per eV and atom, smeared by 0.1 eV, against the energy in eV from the valence top. An orbital's share counts only what lies in the atoms' spheres. Energies with no states are left out. Columns: total, F p, Te p, Sr d.
-6.4: 0.01 0.01 0.00 0.00
-6.2: 0.18 0.13 0.00 0.00
-6.0: 0.41 0.30 0.00 0.01
-5.8: 0.83 0.61 0.00 0.02
-5.6: 0.71 0.53 0.00 0.01
-5.4: 0.95 0.72 0.00 0.01
-5.2: 1.23 0.92 0.00 0.00
-5.0: 1.10 0.82 0.00 0.00
-4.8: 0.74 0.55 0.00 0.00
-4.6: 0.48 0.36 0.00 0.00
-4.4: 0.02 0.02 0.00 0.00
-2.6: 0.04 0.00 0.01 0.00
-2.4: 0.18 0.00 0.05 0.00
-2.2: 0.36 0.01 0.11 0.00
-2.0: 0.55 0.01 0.17 0.01
-1.8: 0.75 0.02 0.24 0.01
-1.6: 0.77 0.02 0.26 0.01
-1.4: 0.56 0.01 0.20 0.01
-1.2: 0.75 0.01 0.28 0.01
-1.0: 0.77 0.01 0.29 0.01
-0.8: 0.58 0.01 0.23 0.01
-0.6: 0.61 0.01 0.25 0.01
-0.4: 0.52 0.00 0.22 0.00
-0.2: 0.18 0.00 0.08 0.00
0.0: 0.04 0.00 0.02 0.00
2.6: 0.02 0.00 0.00 0.00
2.8: 0.02 0.00 0.00 0.00
3.0: 0.06 0.00 0.00 0.01
3.2: 0.17 0.00 0.00 0.04
3.4: 0.19 0.00 0.01 0.03
3.6: 0.28 0.01 0.01 0.05
3.8: 0.32 0.01 0.01 0.04
4.0: 0.36 0.01 0.01 0.06
4.2: 0.48 0.01 0.01 0.07
4.4: 0.54 0.01 0.01 0.09
4.6: 0.55 0.01 0.02 0.09
4.8: 0.59 0.01 0.02 0.10
5.0: 0.65 0.01 0.02 0.12
5.2: 0.68 0.01 0.02 0.14
5.4: 0.73 0.02 0.02 0.16
5.6: 0.65 0.01 0.02 0.14
5.8: 0.64 0.01 0.02 0.14
6.0: 0.68 0.01 0.02 0.14
6.2: 0.71 0.01 0.03 0.15
6.4: 0.65 0.01 0.02 0.14
6.6: 0.58 0.01 0.02 0.12

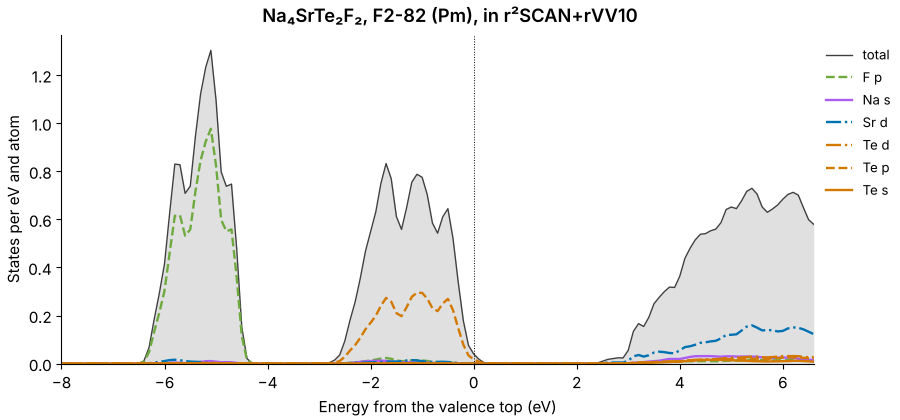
Density of states of F2-82, smeared by 0.1 eV. The gap on the k-mesh is 2.59 eV. The valence top has most weight on Te p, and the conduction bottom on Sr d. No bands along a path were calculated for this cell of 54 atoms.

S134, an ordered state, has 18 atoms in the cell that was calculated.
Its relaxation, from the learned potential's structure, with the volume in Å³/atom, the pressure in GPa, the largest force in eV/Å and the energy in meV/atom above the last step's:
24.489 +0.08 0.081 +0.33
24.002 +0.68 0.083 +1.02
24.415 +0.06 0.011 0.00
Relaxed:
C2/m; a 9.217, b 9.283, c 10.274, α 90.0, β 91.1, γ 90.0
Na 4i 0.251 0.000 0.793
Na 4f 0.250 0.750 0.500
Na 2c 0.000 0.000 0.500
Na 4g 0.500 0.166 0.000
Na 2d 0.500 0.000 0.500
Sr 4i 0.243 0.000 0.225
Te 8j 0.506 0.253 0.721
F 4i 0.677 0.000 0.995
F 4i 0.749 0.000 0.533
Na has 4 to 6 Te/F at 2.25–3.42 Å (uncounted ones from 3.35); Sr has 6 Te/F at 2.40–3.33 Å.
By those neighbours, the Na polyhedra share corners, edges and faces with one another and form a three-dimensional network; the Sr polyhedra share corners with one another and form sheets. All the bonds between cations and anions together form a three-dimensional network.

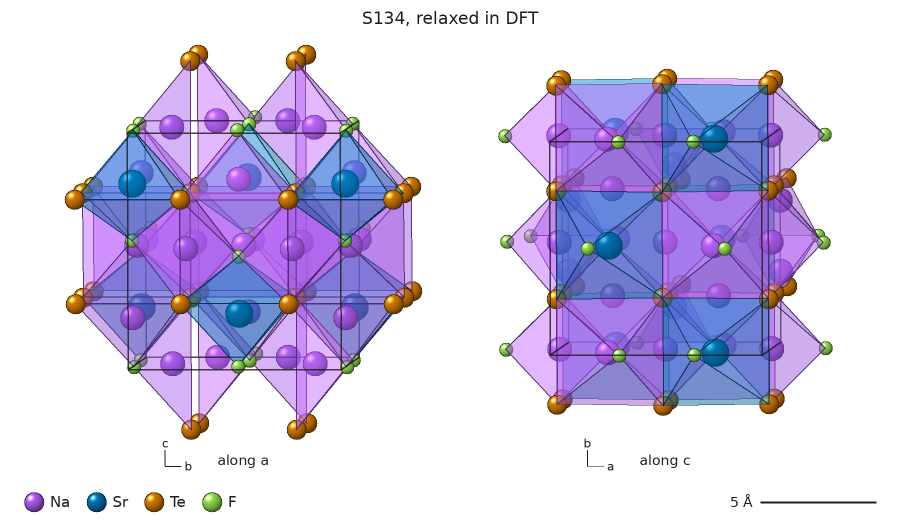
S134, relaxed in DFT, seen along a (left) and along c (right), with its conventional cell outlined. Polyhedra are drawn round Na and Sr.

Volume 24.42 Å³/atom. Energy +40.6 meV/atom above DFT's lowest, where the learned potential had +29.0 above its own lowest of these.
On the final k-mesh, 4×4×3, the largest force is 0.012 eV/Å.
The gap is 2.47 eV, and the smallest direct one 2.65 eV.
The valence top lies at I_2, and is 99% Te p. Its inverse masses along x, y and z are 1.93, 1.60 and 0.00 per electron mass.
The conduction bottom lies at Γ, and is 36% Te s, 35% Na s, 8% Sr s, 6% F s and 5% Sr d. Its inverse masses along x, y and z are 2.42, 2.36 and 3.91 per electron mass.
The relaxation and the bands in r²SCAN+rVV10 took 1717 s on 16 CPU cores (Intel(R) Xeon(R) Processor).
In our DFT code, on that code's own k-mesh, r²SCAN without rVV10 gives a gap of 2.74 eV and the hybrid with 25.5% exact exchange 4.02 eV. That share is 1/ε∞, with ε∞ = 3.91 from r²SCAN's linear response for F1-1, since this one's own ε∞ wasn't calculated. Adding the shift gives 3.75 eV.
The bands nearest the valence top, in eV from it:
Γ: -1.45 -1.43 -0.75 -0.41 -0.28 -0.23 -0.22 -0.18 2.47 3.44 3.71 3.76 3.84 3.93 4.60 4.70
A: -1.46 -1.27 -1.23 -0.65 -0.27 -0.24 -0.22 -0.19 3.20 3.57 3.58 3.60 3.91 4.02 4.53 4.63
I_2: -1.42 -1.38 -0.89 -0.88 -0.88 -0.85 -0.01 0.00 3.81 3.83 4.25 4.31 4.58 5.14 5.23 5.24
I: -1.42 -1.38 -0.89 -0.88 -0.88 -0.85 -0.01 0.00 3.81 3.83 4.25 4.31 4.58 5.14 5.23 5.24
M_2: -1.42 -1.38 -0.89 -0.88 -0.88 -0.85 -0.01 0.00 3.81 3.83 4.25 4.31 4.58 5.14 5.23 5.24
Y: -1.57 -1.56 -0.89 -0.88 -0.63 -0.58 0.00 0.00 3.29 3.36 3.91 4.38 5.17 5.23 5.25 5.43
L_2: -1.19 -1.18 -1.13 -1.11 -0.93 -0.91 -0.90 -0.88 3.73 4.12 4.43 4.90 4.91 5.03 5.03 5.09
V_2: -1.17 -1.16 -1.12 -1.11 -0.92 -0.90 -0.62 -0.57 3.27 3.72 4.32 4.74 4.84 4.93 5.09 5.10
0.5 of the way from Γ to A: -1.46 -1.36 -0.97 -0.52 -0.28 -0.23 -0.23 -0.18 2.77 3.48 3.67 3.74 3.92 3.92 4.59 4.65
0.5 of the way from A to I_2: -1.38 -1.33 -1.11 -1.08 -0.96 -0.76 -0.30 -0.26 3.58 3.84 4.07 4.09 4.40 4.98 5.09 5.13
0.5 of the way from I to M_2: -1.42 -1.38 -0.89 -0.88 -0.88 -0.85 -0.01 0.00 3.81 3.83 4.25 4.31 4.58 5.14 5.23 5.24
0.5 of the way from M_2 to Γ: -1.44 -1.27 -1.11 -1.06 -0.79 -0.63 -0.35 -0.30 3.23 4.02 4.06 4.22 4.23 4.65 4.98 5.10
0.5 of the way from Γ to Y: -1.48 -1.25 -1.14 -1.06 -0.67 -0.49 -0.31 -0.25 3.05 3.56 3.85 4.30 4.42 4.85 5.09 5.25
0.5 of the way from L_2 to Γ: -1.40 -1.34 -0.95 -0.77 -0.63 -0.57 -0.54 -0.48 3.12 3.92 4.03 4.26 4.29 4.36 4.64 4.78
0.5 of the way from Γ to V_2: -1.43 -1.34 -0.82 -0.76 -0.59 -0.55 -0.49 -0.44 2.85 3.80 4.00 4.23 4.29 4.38 4.72 4.82
The density of states per eV and atom, smeared by 0.1 eV, against the energy in eV from the valence top. An orbital's share counts only what lies in the atoms' spheres. Energies with no states are left out. Columns: total, F p, Sr d, Te p.
-5.2: 0.06 0.04 0.00 0.00
-5.0: 1.11 0.81 0.02 0.00
-4.8: 2.17 1.60 0.02 0.01
-4.6: 2.23 1.69 0.01 0.00
-4.4: 1.04 0.81 0.00 0.00
-4.2: 0.08 0.06 0.00 0.00
-2.4: 0.02 0.00 0.00 0.01
-2.2: 0.08 0.00 0.00 0.02
-2.0: 0.45 0.01 0.01 0.14
-1.8: 0.65 0.02 0.01 0.20
-1.6: 0.92 0.03 0.01 0.30
-1.4: 0.90 0.02 0.01 0.31
-1.2: 0.52 0.01 0.01 0.18
-1.0: 0.64 0.01 0.02 0.24
-0.8: 0.81 0.01 0.02 0.31
-0.6: 0.68 0.01 0.01 0.28
-0.4: 0.60 0.00 0.00 0.25
-0.2: 0.30 0.00 0.00 0.13
0.0: 0.07 0.00 0.00 0.03
0.2: 0.01 0.00 0.00 0.00
2.4: 0.01 0.00 0.00 0.00
2.6: 0.01 0.00 0.00 0.00
2.8: 0.04 0.00 0.00 0.00
3.0: 0.07 0.00 0.00 0.00
3.2: 0.13 0.00 0.00 0.01
3.4: 0.19 0.00 0.01 0.01
3.6: 0.29 0.01 0.02 0.01
3.8: 0.33 0.01 0.03 0.01
4.0: 0.48 0.01 0.07 0.01
4.2: 0.52 0.01 0.07 0.02
4.4: 0.51 0.01 0.07 0.01
4.6: 0.40 0.01 0.07 0.01
4.8: 0.49 0.01 0.09 0.01
5.0: 0.61 0.01 0.14 0.02
5.2: 0.70 0.01 0.13 0.02
5.4: 0.79 0.01 0.14 0.02
5.6: 0.58 0.01 0.12 0.02
5.8: 0.62 0.01 0.13 0.02
6.0: 0.50 0.01 0.11 0.02
6.2: 0.52 0.01 0.08 0.02
6.4: 0.79 0.01 0.12 0.03
6.6: 0.77 0.01 0.14 0.03
6.8: 0.74 0.01 0.13 0.02
7.0: 0.59 0.01 0.10 0.02

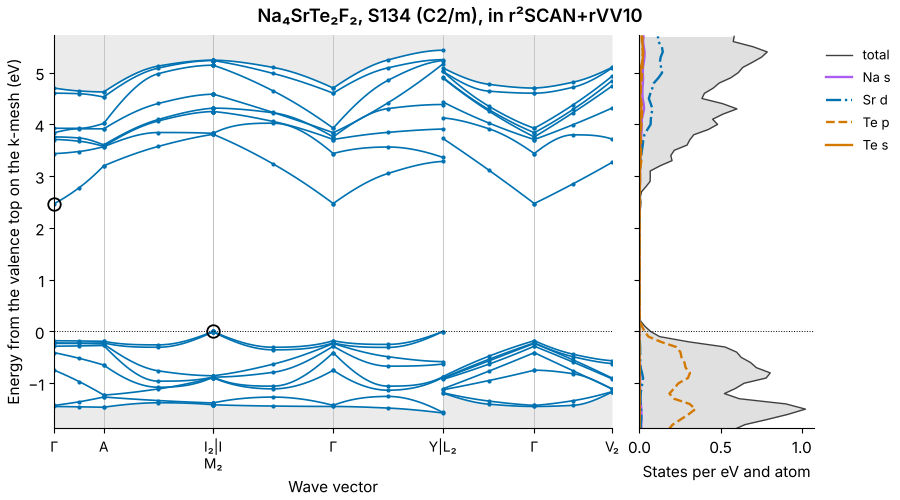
Bands and density of states of S134, in its cell of 18 atoms. The gap is 2.47 eV and indirect. The valence top lies at I₂ with most weight on Te p, and the conduction bottom at Γ with most on Te s. Dots are calculated levels and lines join them in order of energy; only 16 bands round the valence top were kept, and any others lie in the grey areas. Rings mark the band edges.

S164, an ordered state, has 18 atoms in the cell that was calculated.
Its relaxation, from the learned potential's structure, with the volume in Å³/atom, the pressure in GPa, the largest force in eV/Å and the energy in meV/atom above the last step's:
24.789 +0.07 0.040 +0.16
25.288 -0.52 0.038 +1.12
24.769 +0.05 0.014 0.00
Relaxed:
C2/m; a 22.252, b 4.799, c 8.562, α 90.0, β 102.8, γ 90.0
Na 4i 0.255 0.500 0.366
Na 4i 0.453 0.500 0.645
Na 4i 0.143 0.500 0.582
Na 4i 0.045 0.500 0.865
Sr 4i 0.192 0.000 0.085
Te 4i 0.097 0.000 0.722
Te 4i 0.398 0.000 0.779
F 4i 0.255 0.000 0.366
F 4i 0.264 0.000 0.911
Na has 4 or 6 Te/F at 2.22–3.54 Å; Sr has 7 Te/F at 2.42–3.49 Å.
By those neighbours, the Na polyhedra share corners and edges with one another and form a three-dimensional network; the Sr polyhedra share edges with one another and form chains. All the bonds between cations and anions together form a three-dimensional network.

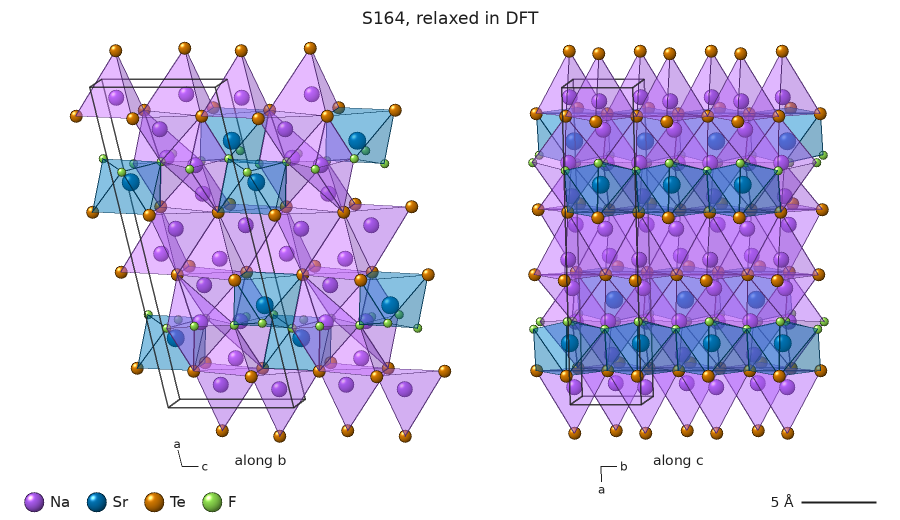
S164, relaxed in DFT, seen along b (left) and along c (right), with its conventional cell outlined. Polyhedra are drawn round Na and Sr.

Volume 24.77 Å³/atom. Energy +45.9 meV/atom above DFT's lowest, where the learned potential had +30.2 above its own lowest of these.
On the final k-mesh, 5×3×2, the largest force is 0.015 eV/Å.
The gap is 2.78 eV, and direct.
The valence top lies at Γ, and is 96% Te p. Its inverse masses along x, y and z are 0.05, 3.23 and 0.28 per electron mass.
The conduction bottom lies at Γ, and is 41% Te s, 38% Na s, 11% Sr s and 7% F s. Its inverse masses along x, y and z are 3.43, 3.21 and 3.53 per electron mass.
The relaxation and the bands in r²SCAN+rVV10 took 19524 s on 16 CPU cores (Intel(R) Xeon(R) Processor).
In our DFT code, on that code's own k-mesh, r²SCAN without rVV10 gives a gap of 2.84 eV and the hybrid with 25.5% exact exchange 4.13 eV. That share is 1/ε∞, with ε∞ = 3.91 from r²SCAN's linear response for F1-1, since this one's own ε∞ wasn't calculated. Adding the shift gives 4.07 eV.
The bands nearest the valence top, in eV from it:
Γ: -0.58 -0.57 -0.47 -0.31 -0.20 -0.12 -0.06 0.00 2.78 3.58 4.18 4.46 4.75 4.94 5.40 5.47
C: -1.12 -1.00 -0.94 -0.88 -0.80 -0.72 -0.59 -0.56 3.89 4.29 4.37 4.65 4.97 5.21 5.37 5.43
C_2: -1.12 -1.00 -0.94 -0.88 -0.80 -0.72 -0.59 -0.56 3.89 4.29 4.37 4.65 4.97 5.21 5.37 5.43
Y_2: -0.90 -0.66 -0.46 -0.32 -0.19 -0.12 -0.06 0.00 3.50 3.69 3.71 4.61 4.80 4.87 5.28 5.29
M_2: -0.96 -0.87 -0.68 -0.62 -0.34 -0.28 -0.15 -0.11 3.88 4.03 4.44 4.57 4.71 5.11 5.38 5.52
D: -0.94 -0.86 -0.65 -0.61 -0.61 -0.56 -0.47 -0.41 3.48 3.50 4.21 4.29 4.53 4.79 5.03 5.18
D_2: -0.94 -0.86 -0.65 -0.61 -0.61 -0.56 -0.47 -0.41 3.48 3.50 4.21 4.29 4.53 4.79 5.03 5.18
A: -0.97 -0.94 -0.53 -0.50 -0.34 -0.29 -0.14 -0.11 3.80 3.97 4.14 4.47 4.92 5.24 5.38 5.40
L_2: -0.94 -0.85 -0.64 -0.63 -0.60 -0.57 -0.47 -0.41 3.48 3.51 4.17 4.31 4.54 4.81 5.01 5.09
V_2: -1.07 -1.04 -0.91 -0.89 -0.81 -0.74 -0.58 -0.55 3.88 4.30 4.47 4.53 5.01 5.15 5.36 5.48
0.5 of the way from Γ to C: -1.10 -0.89 -0.87 -0.72 -0.60 -0.52 -0.39 -0.31 3.69 4.26 4.54 4.78 4.85 4.90 5.07 5.53
0.5 of the way from C_2 to Y_2: -1.04 -0.92 -0.72 -0.70 -0.63 -0.60 -0.35 -0.28 4.07 4.09 4.32 4.73 4.98 5.21 5.26 5.28
0.5 of the way from Y_2 to Γ: -0.73 -0.61 -0.47 -0.32 -0.19 -0.12 -0.06 0.00 3.04 3.63 4.08 4.51 4.75 5.00 5.26 5.42
0.5 of the way from Γ to M_2: -0.69 -0.60 -0.47 -0.45 -0.42 -0.28 -0.11 -0.04 3.27 3.75 4.43 4.47 4.74 5.15 5.39 5.47
0.5 of the way from M_2 to D: -1.09 -0.87 -0.65 -0.62 -0.58 -0.56 -0.47 -0.46 3.97 4.17 4.28 4.46 4.79 4.90 5.13 5.35
0.5 of the way from D_2 to A: -1.16 -1.02 -0.66 -0.62 -0.57 -0.55 -0.45 -0.40 4.09 4.11 4.21 4.71 4.77 4.84 5.17 5.30
0.5 of the way from A to Γ: -0.67 -0.53 -0.45 -0.43 -0.43 -0.28 -0.11 -0.04 3.18 3.77 4.36 4.56 4.81 5.04 5.23 5.53
0.5 of the way from L_2 to Γ: -1.08 -0.90 -0.83 -0.80 -0.55 -0.52 -0.40 -0.27 3.77 4.17 4.27 4.61 4.76 5.04 5.35 5.45
0.5 of the way from Γ to V_2: -1.06 -0.88 -0.81 -0.71 -0.60 -0.53 -0.37 -0.30 3.66 4.25 4.53 4.77 4.86 4.97 5.07 5.48
The density of states per eV and atom, smeared by 0.1 eV, against the energy in eV from the valence top. An orbital's share counts only what lies in the atoms' spheres. Energies with no states are left out. Columns: total, F p, Sr d, Te p.
-5.4: 0.03 0.02 0.00 0.00
-5.2: 0.56 0.40 0.01 0.00
-5.0: 1.17 0.85 0.02 0.00
-4.8: 1.60 1.19 0.02 0.00
-4.6: 1.40 1.07 0.02 0.00
-4.4: 1.38 1.07 0.01 0.00
-4.2: 0.50 0.39 0.00 0.00
-4.0: 0.04 0.03 0.00 0.00
-2.0: 0.06 0.00 0.00 0.02
-1.8: 0.48 0.00 0.00 0.15
-1.6: 0.90 0.01 0.00 0.28
-1.4: 0.46 0.01 0.00 0.14
-1.2: 0.27 0.00 0.00 0.09
-1.0: 0.76 0.01 0.00 0.27
-0.8: 0.86 0.01 0.01 0.32
-0.6: 1.46 0.02 0.01 0.57
-0.4: 0.82 0.01 0.01 0.33
-0.2: 0.43 0.00 0.00 0.18
0.0: 0.15 0.00 0.00 0.07
0.2: 0.01 0.00 0.00 0.00
2.8: 0.01 0.00 0.00 0.00
3.2: 0.01 0.00 0.00 0.00
3.4: 0.07 0.00 0.00 0.00
3.6: 0.20 0.00 0.01 0.01
3.8: 0.35 0.01 0.01 0.01
4.0: 0.23 0.00 0.01 0.01
4.2: 0.44 0.01 0.02 0.02
4.4: 0.45 0.01 0.03 0.02
4.6: 0.37 0.01 0.03 0.01
4.8: 0.64 0.02 0.08 0.02
5.0: 0.62 0.01 0.07 0.02
5.2: 0.50 0.01 0.06 0.02
5.4: 0.63 0.01 0.10 0.02
5.6: 0.81 0.01 0.16 0.03
5.8: 0.68 0.01 0.13 0.03
6.0: 0.58 0.01 0.10 0.02
6.2: 0.66 0.01 0.12 0.02
6.4: 0.79 0.01 0.16 0.03
6.6: 0.84 0.01 0.17 0.03
6.8: 0.70 0.01 0.11 0.03
7.0: 0.58 0.01 0.11 0.02
7.2: 0.61 0.01 0.14 0.02
7.4: 0.74 0.02 0.17 0.03

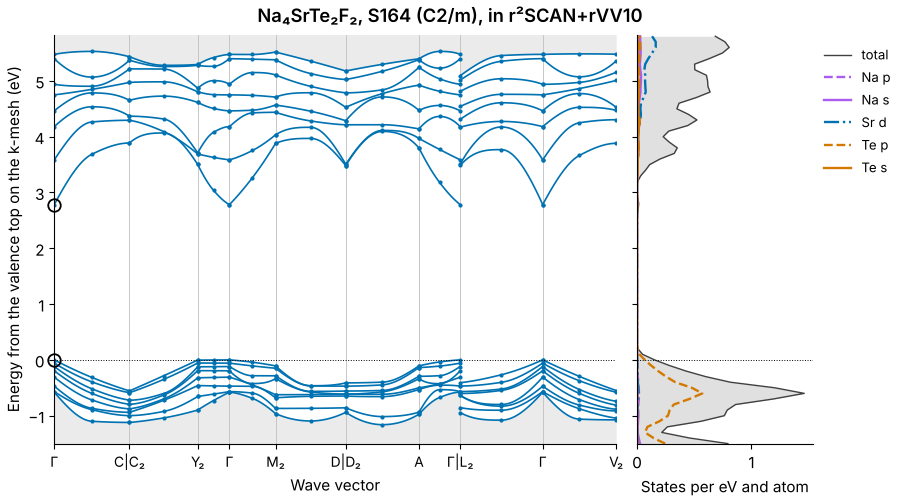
Bands and density of states of S164, in its cell of 18 atoms. The gap is 2.78 eV and direct. The valence top lies at Γ with most weight on Te p, and the conduction bottom at Γ with most on Te s. Dots are calculated levels and lines join them in order of energy; only 16 bands round the valence top were kept, and any others lie in the grey areas. Rings mark the band edges.

S202, an ordered state, has 36 atoms in the cell that was calculated.
Its relaxation, from the learned potential's structure, with the volume in Å³/atom, the pressure in GPa, the largest force in eV/Å and the energy in meV/atom above the last step's:
23.328 +0.05 0.091 +0.31
22.865 +0.73 0.092 +1.14
23.291 +0.03 0.011 0.00
Relaxed:
P1; a 8.141, b 8.156, c 14.148, α 101.6, β 100.4, γ 109.1
Na 0.132 0.104 0.232
Na 0.600 0.133 0.733
Na 0.430 0.906 0.277
Na 0.870 0.898 0.770
Na 0.419 0.713 0.627
Na 0.205 0.420 0.129
Na 0.288 0.095 0.885
Na 0.076 0.790 0.364
Na 0.624 0.593 0.235
Na 0.110 0.637 0.744
Na 0.865 0.353 0.261
Na 0.369 0.397 0.767
Na 0.920 0.199 0.627
Na 0.711 0.909 0.123
Na 0.789 0.593 0.884
Na 0.982 0.480 0.494
Sr 0.250 0.753 0.006
Sr 0.285 0.241 0.497
Sr 0.746 0.246 0.998
Sr 0.734 0.749 0.496
Te 0.942 0.670 0.128
Te 0.172 0.946 0.630
Te 0.307 0.551 0.374
Te 0.540 0.820 0.868
Te 0.449 0.179 0.127
Te 0.695 0.466 0.638
Te 0.840 0.057 0.377
Te 0.046 0.326 0.868
F 0.443 0.702 0.140
F 0.693 0.941 0.636
F 0.556 0.306 0.866
F 0.282 0.036 0.358
F 0.934 0.190 0.132
F 0.184 0.439 0.621
F 0.061 0.813 0.873
F 0.831 0.574 0.376
Na has 5 or 6 Te/F at 2.17–3.57 Å; Sr has 6 Te/F at 2.31–3.39 Å.
By those neighbours, the Na polyhedra share corners, edges and faces with one another and form a three-dimensional network; the Sr polyhedra share edges with one another and form chains. All the bonds between cations and anions together form a three-dimensional network.

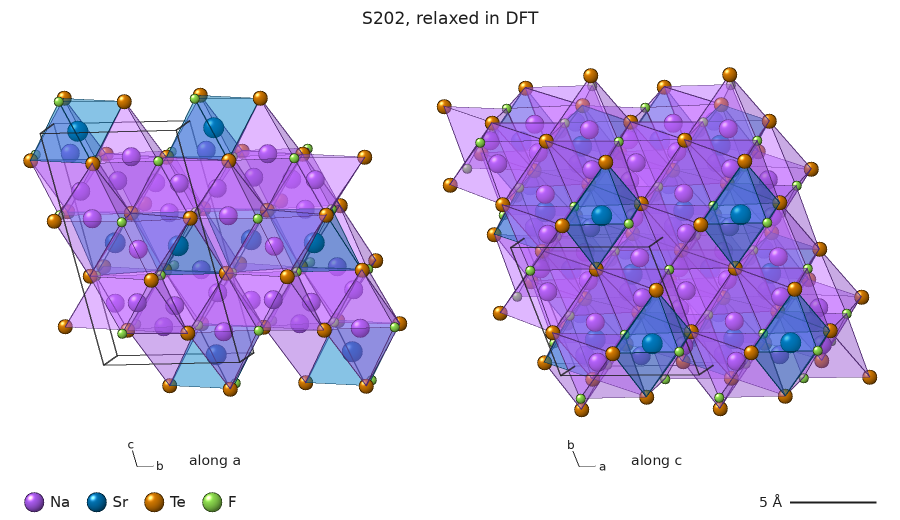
S202, relaxed in DFT, seen along a (left) and along c (right), with its conventional cell outlined. Polyhedra are drawn round Na and Sr.

Volume 23.29 Å³/atom. Energy +38.7 meV/atom above DFT's lowest, where the learned potential had +31.2 above its own lowest of these.
On the final k-mesh, 3×3×2, the largest force is 0.012 eV/Å.
The gap is 3.16 eV, and the smallest direct one 3.19 eV.
The valence top lies at k = (0.000, 0.000, 0.500) in the calculated cell's axes, and is 94% Te p and 4% Sr d. Its inverse masses along x, y and z are 0.77, 0.76 and 0.78 per electron mass.
The conduction bottom lies at k = (0.000, 0.000, 0.000) in the calculated cell's axes, and is 39% Na s, 39% Te s, 12% Sr s and 7% F s. Its inverse masses along x, y and z are 3.51, 3.30 and 3.76 per electron mass.
The relaxation and the bands in r²SCAN+rVV10 took 1258 s on 16 CPU cores (AMD EPYC).
In our DFT code, on that code's own k-mesh, r²SCAN without rVV10 gives a gap of 3.20 eV and the hybrid with 25.5% exact exchange 4.50 eV. That share is 1/ε∞, with ε∞ = 3.91 from r²SCAN's linear response for F1-1, since this one's own ε∞ wasn't calculated. Adding the shift gives 4.46 eV.
The density of states per eV and atom, smeared by 0.1 eV, against the energy in eV from the valence top. An orbital's share counts only what lies in the atoms' spheres. Energies with no states are left out. Columns: total, F p, Sr d, Te p.
-5.2: 0.15 0.11 0.00 0.00
-5.0: 1.04 0.77 0.02 0.00
-4.8: 1.37 1.01 0.01 0.00
-4.6: 1.82 1.36 0.01 0.00
-4.4: 1.79 1.36 0.01 0.00
-4.2: 0.50 0.38 0.00 0.00
-4.0: 0.01 0.01 0.00 0.00
-2.2: 0.04 0.00 0.00 0.01
-2.0: 0.21 0.00 0.00 0.06
-1.8: 0.43 0.01 0.01 0.13
-1.6: 0.58 0.01 0.01 0.18
-1.4: 0.83 0.02 0.01 0.27
-1.2: 0.75 0.02 0.01 0.25
-1.0: 0.58 0.01 0.01 0.20
-0.8: 0.72 0.01 0.01 0.27
-0.6: 0.84 0.01 0.02 0.32
-0.4: 0.63 0.00 0.01 0.25
-0.2: 0.70 0.00 0.01 0.30
0.0: 0.34 0.00 0.00 0.15
0.2: 0.01 0.00 0.00 0.00
3.2: 0.01 0.00 0.00 0.00
3.4: 0.03 0.00 0.01 0.00
3.6: 0.11 0.00 0.02 0.00
3.8: 0.17 0.00 0.02 0.00
4.0: 0.22 0.00 0.03 0.00
4.2: 0.53 0.01 0.08 0.01
4.4: 0.58 0.01 0.08 0.02
4.6: 0.42 0.01 0.06 0.01
4.8: 0.60 0.01 0.09 0.02
5.0: 0.66 0.01 0.10 0.02
5.2: 0.63 0.01 0.10 0.02
5.4: 0.63 0.01 0.11 0.02
5.6: 0.74 0.02 0.16 0.02
5.8: 0.66 0.01 0.14 0.02
6.0: 0.53 0.01 0.11 0.02
6.2: 0.63 0.01 0.13 0.02
6.4: 0.72 0.01 0.15 0.03
6.6: 0.50 0.01 0.09 0.02
6.8: 0.55 0.01 0.08 0.02
7.0: 0.56 0.01 0.08 0.02
7.2: 0.53 0.01 0.08 0.02

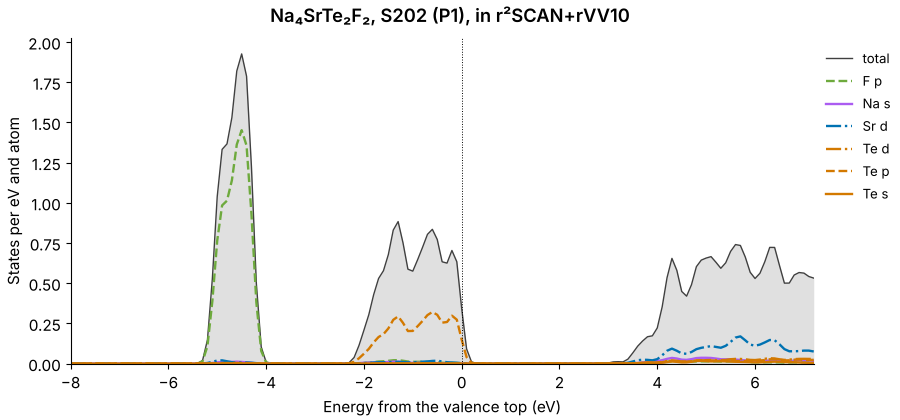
Density of states of S202, smeared by 0.1 eV. The gap on the k-mesh is 3.16 eV. The valence top has most weight on Te p, and the conduction bottom on Na s. No bands along a path were calculated for this cell of 36 atoms.

S40, an ordered state, has 54 atoms in the cell that was calculated.
Its relaxation, from the learned potential's structure, with the volume in Å³/atom, the pressure in GPa, the largest force in eV/Å and the energy in meV/atom above the last step's:
22.253 +0.13 0.128 +0.33
22.701 -0.55 0.122 +1.21
22.277 +0.03 0.029 0.00
Relaxed:
P1; a 4.625, b 14.002, c 19.260, α 74.7, β 89.7, γ 89.9
Na 0.534 0.697 0.026
Na 0.533 0.514 0.511
Na 0.035 0.830 0.037
Na 0.526 0.426 0.756
Na 0.028 0.595 0.756
Na 0.029 0.470 0.631
Na 0.015 0.389 0.880
Na 0.032 0.683 0.511
Na 0.038 0.250 0.361
Na 0.567 0.308 0.086
Na 0.533 0.182 0.494
Na 0.531 0.092 0.746
Na 0.030 0.258 0.752
Na 0.031 0.136 0.622
Na 0.031 0.032 0.868
Na 0.034 0.346 0.506
Na 0.035 0.876 0.372
Na 0.534 0.979 0.993
Na 0.533 0.855 0.500
Na 0.529 0.759 0.752
Na 0.030 0.926 0.746
Na 0.030 0.808 0.626
Na 0.029 0.727 0.878
Na 0.033 0.020 0.491
Sr 0.538 0.834 0.205
Sr 0.037 0.573 0.364
Sr 0.544 0.484 0.204
Sr 0.037 0.507 0.023
Sr 0.034 0.083 0.238
Sr 0.033 0.165 0.002
Te 0.041 0.659 0.189
Te 0.535 0.724 0.389
Te 0.530 0.636 0.631
Te 0.523 0.549 0.881
Te 0.051 0.328 0.187
Te 0.537 0.399 0.384
Te 0.531 0.304 0.628
Te 0.530 0.211 0.874
Te 0.535 0.079 0.120
Te 0.533 0.059 0.368
Te 0.531 0.974 0.620
Te 0.530 0.882 0.868
F 0.985 0.338 0.002
F 0.537 0.833 0.074
F 0.033 0.518 0.502
F 0.026 0.426 0.755
F 0.033 0.998 0.988
F 0.539 0.523 0.072
F 0.033 0.185 0.495
F 0.031 0.093 0.746
F 0.032 0.685 0.000
F 0.036 0.905 0.247
F 0.033 0.850 0.501
F 0.029 0.760 0.749
Na has 4 to 6 Te/F at 2.22–3.80 Å (uncounted ones from 2.95); Sr has 6 or 7 Te/F at 2.41–3.55 Å.
By those neighbours, the Na polyhedra share corners, edges and faces with one another and form a three-dimensional network; the Sr polyhedra share corners and edges with one another and form sheets. All the bonds between cations and anions together form a three-dimensional network.

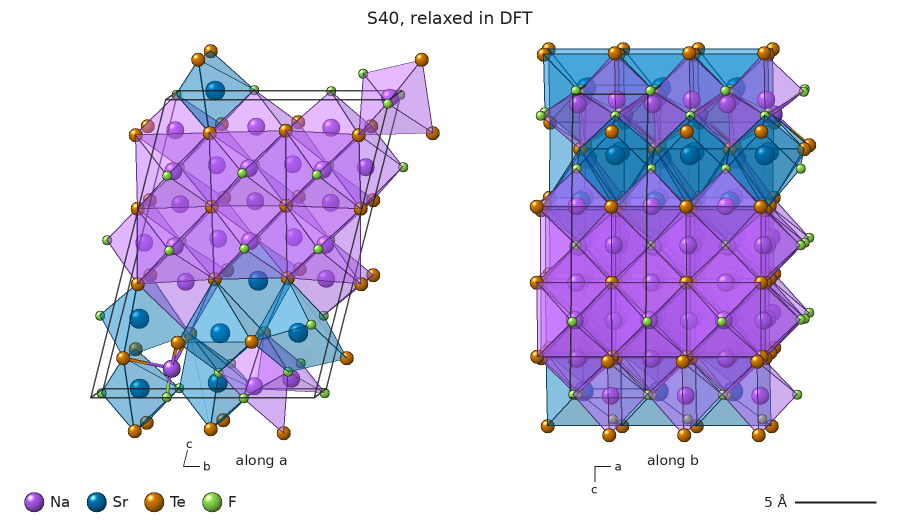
S40, relaxed in DFT, seen along a (left) and along b (right), with its conventional cell outlined. Polyhedra are drawn round Na and Sr where four to nine neighbours enclose it.

Volume 22.28 Å³/atom. Energy +24.0 meV/atom above DFT's lowest, where the learned potential had +20.1 above its own lowest of these.
On the final k-mesh, 5×2×2, the largest force is 0.025 eV/Å.
The gap is 2.74 eV, and direct to within 0.005 eV.
The valence top lies at k = (0.000, 0.500, 0.500) in the calculated cell's axes, and is 97% Te p. Its inverse masses along x, y and z are 3.12, 0.02 and 0.00 per electron mass.
The conduction bottom lies at k = (0.000, 0.000, 0.500) in the calculated cell's axes, and is 79% Sr d and 10% Te d. Its inverse masses along x, y and z are 3.61, 0.87 and 0.13 per electron mass.
The relaxation and the bands in r²SCAN+rVV10 took 9269 s on 16 CPU cores (Intel(R) Xeon(R) Processor).
In our DFT code, on that code's own k-mesh, r²SCAN without rVV10 gives a gap of 2.78 eV and the hybrid with 25.5% exact exchange 4.15 eV. That share is 1/ε∞, with ε∞ = 3.91 from r²SCAN's linear response for F1-1, since this one's own ε∞ wasn't calculated. Adding the shift gives 4.11 eV.
The density of states per eV and atom, smeared by 0.1 eV, against the energy in eV from the valence top. An orbital's share counts only what lies in the atoms' spheres. Energies with no states are left out. Columns: total, F p, Sr d, Te p.
-5.6: 0.16 0.12 0.00 0.00
-5.4: 0.66 0.48 0.01 0.00
-5.2: 0.79 0.58 0.01 0.00
-5.0: 1.85 1.37 0.00 0.01
-4.8: 2.11 1.58 0.01 0.00
-4.6: 0.85 0.64 0.01 0.00
-4.4: 0.25 0.19 0.00 0.00
-4.2: 0.01 0.00 0.00 0.00
-2.6: 0.01 0.00 0.00 0.00
-2.4: 0.15 0.00 0.00 0.04
-2.2: 0.33 0.01 0.00 0.10
-2.0: 0.49 0.01 0.01 0.15
-1.8: 0.67 0.02 0.01 0.21
-1.6: 0.72 0.02 0.01 0.24
-1.4: 0.66 0.02 0.01 0.23
-1.2: 0.58 0.01 0.01 0.21
-1.0: 0.81 0.01 0.02 0.30
-0.8: 0.70 0.01 0.01 0.27
-0.6: 0.66 0.01 0.01 0.27
-0.4: 0.58 0.01 0.01 0.25
-0.2: 0.23 0.00 0.00 0.10
0.0: 0.06 0.00 0.00 0.03
2.6: 0.01 0.00 0.00 0.00
2.8: 0.03 0.00 0.01 0.00
3.0: 0.04 0.00 0.01 0.00
3.2: 0.12 0.00 0.03 0.00
3.4: 0.19 0.00 0.04 0.00
3.6: 0.26 0.01 0.05 0.01
3.8: 0.28 0.01 0.05 0.01
4.0: 0.33 0.01 0.05 0.01
4.2: 0.36 0.01 0.05 0.01
4.4: 0.48 0.01 0.07 0.01
4.6: 0.53 0.01 0.08 0.01
4.8: 0.56 0.01 0.08 0.02
5.0: 0.58 0.01 0.09 0.02
5.2: 0.66 0.01 0.12 0.02
5.4: 0.72 0.01 0.14 0.02
5.6: 0.65 0.01 0.13 0.02
5.8: 0.66 0.01 0.14 0.02
6.0: 0.66 0.01 0.14 0.02
6.2: 0.72 0.01 0.15 0.02
6.4: 0.73 0.01 0.16 0.02
6.6: 0.63 0.01 0.15 0.02

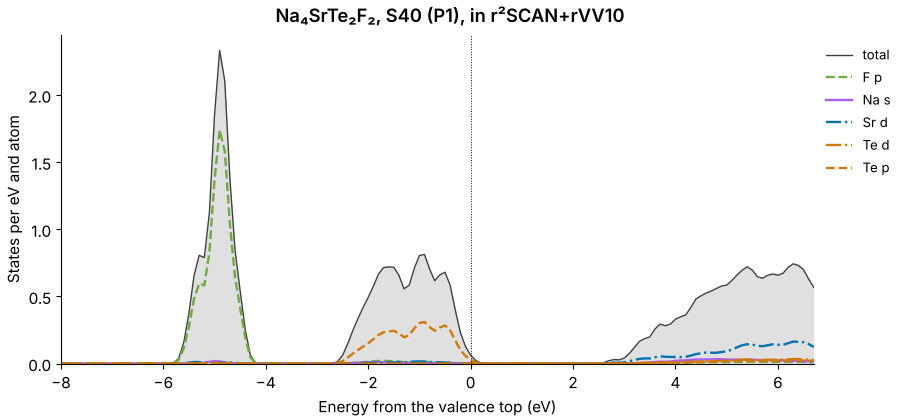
Density of states of S40, smeared by 0.1 eV. The gap on the k-mesh is 2.74 eV. The valence top has most weight on Te p, and the conduction bottom on Sr d. No bands along a path were calculated for this cell of 54 atoms.
